# Thermoelectric transport: Al3Co2Cu9B2P2Cl36, polymorph F2

The bands are VASP's, in r²SCAN, with a Hubbard U where the polymorph has one.

The nominal charges in Al3Co2Cu9B2P2Cl36 are Al +3, Co +3, Cu +1, B +3, P +3 and Cl -1.

## Thermoelectric transport in Al3Co2Cu9B2P2Cl36 (F2)

The values are those of state F2-1, which stands for the polymorph. The bands, and any rates of scattering, are those of the calculation of the carriers.

### From the bands alone

The Seebeck coefficient S is the mean entropy that a carrier takes with it, over its charge. It depends on how the time between collisions changes with energy, and not on its size, so with few carriers, all of one kind, the bands nearly settle it. Rigid bands are filled to each doping. Two simple models show how much it hangs on the scattering: one time for all carriers, and a rate in proportion to the density of states, as sound waves give. σ/τ is the conductivity for each second of that one time. A mean S is tr(σS)/tr σ, in which each direction counts by its conductivity, so off-diagonal terms can put it outside the three entries shown. The second model's rate can turn the sign of S, which is that model's doing and no prediction. Where heat excites about as many carriers as the doping gives, electrons and holes cancel in S, which then hangs on the gap and on the ratio of their times.

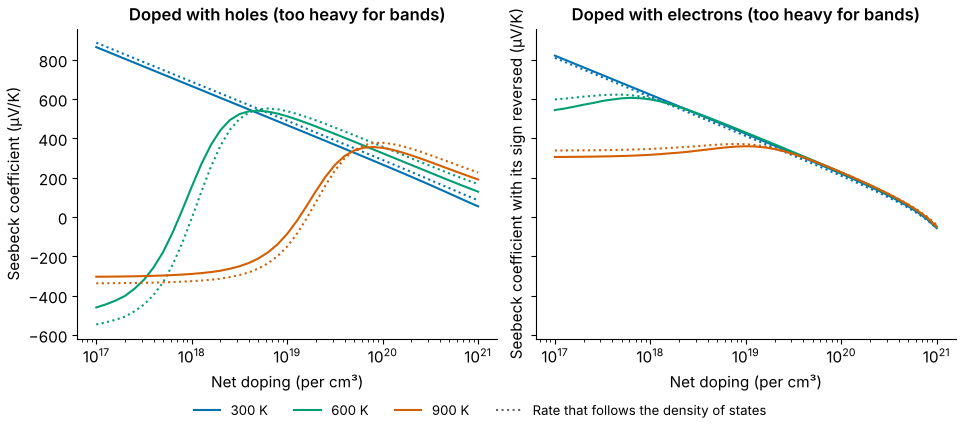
The Seebeck coefficient of Al3Co2Cu9B2P2Cl36 (F2) from its bands alone, for grains side by side. Solid lines give every carrier the same time between collisions, and dotted ones a rate of scattering in proportion to the density of states. Where the carriers are too heavy for bands, the values are only formal.

With holes, which are too heavy for band transport, so that these are formal values, BoltzTraP2's sums give the following, with S in μV/K:

| T (K) | Net doping per cm³ | Fermi level into the band (eV) | S xx | S yy | S zz | Mean S | Mean S in the second model | σ/τ (S/(m s)) |
| --- | --- | --- | --- | --- | --- | --- | --- | --- |
| 300 | 10¹⁷ | −0.248 | +872 | +868 | +919 | +864 | +887 | 7.26×10¹² |
| 300 | 3×10¹⁷ | −0.219 | +778 | +773 | +825 | +770 | +792 | 2.18×10¹³ |
| 300 | 10¹⁸ | −0.188 | +674 | +669 | +722 | +666 | +689 | 7.26×10¹³ |
| 300 | 3×10¹⁸ | −0.160 | +579 | +575 | +627 | +571 | +594 | 2.18×10¹⁴ |
| 300 | 10¹⁹ | −0.129 | +475 | +471 | +524 | +467 | +490 | 7.22×10¹⁴ |
| 300 | 3×10¹⁹ | −0.100 | +380 | +376 | +429 | +372 | +395 | 2.14×10¹⁵ |
| 300 | 10²⁰ | −0.068 | +276 | +270 | +325 | +267 | +290 | 6.87×10¹⁵ |
| 300 | 3×10²⁰ | −0.037 | +178 | +172 | +230 | +168 | +193 | 1.84×10¹⁶ |
| 300 | 10²¹ | +0.005 | +70 | +61 | +128 | +55 | +85 | 3.91×10¹⁶ |
| 600 | 10¹⁷ | −0.448 | −7 | +76 | −621 | −459 | −546 | 7.32×10¹³ |
| 600 | 3×10¹⁷ | −0.433 | +98 | +181 | −596 | −330 | −453 | 6.26×10¹³ |
| 600 | 10¹⁸ | −0.394 | +378 | +438 | −377 | +155 | −5 | 5.85×10¹³ |
| 600 | 3×10¹⁸ | −0.341 | +559 | +571 | +267 | +518 | +489 | 1.10×10¹⁴ |
| 600 | 10¹⁹ | −0.280 | +526 | +514 | +570 | +513 | +539 | 3.40×10¹⁴ |
| 600 | 3×10¹⁹ | −0.223 | +439 | +423 | +528 | +427 | +459 | 1.01×10¹⁵ |
| 600 | 10²⁰ | −0.159 | +336 | +319 | +431 | +324 | +358 | 3.27×10¹⁵ |
| 600 | 3×10²⁰ | −0.099 | +241 | +223 | +340 | +230 | +264 | 9.18×10¹⁵ |
| 600 | 10²¹ | −0.025 | +138 | +115 | +249 | +129 | +168 | 2.44×10¹⁶ |
| 900 | 10¹⁷ | −0.470 | +50 | +21 | −360 | −303 | −337 | 1.08×10¹⁵ |
| 900 | 3×10¹⁷ | −0.469 | +54 | +24 | −359 | −300 | −334 | 1.07×10¹⁵ |
| 900 | 10¹⁸ | −0.465 | +64 | +35 | −356 | −289 | −326 | 1.03×10¹⁵ |
| 900 | 3×10¹⁸ | −0.454 | +93 | +64 | −345 | −253 | −297 | 9.44×10¹⁴ |
| 900 | 10¹⁹ | −0.418 | +190 | +164 | −267 | −85 | −149 | 7.89×10¹⁴ |
| 900 | 3×10¹⁹ | −0.351 | +352 | +324 | +77 | +253 | +221 | 9.50×10¹⁴ |
| 900 | 10²⁰ | −0.260 | +383 | +333 | +411 | +352 | +378 | 2.43×10¹⁵ |
| 900 | 3×10²⁰ | −0.172 | +309 | +251 | +394 | +284 | +319 | 6.82×10¹⁵ |
| 900 | 10²¹ | −0.066 | +218 | +147 | +304 | +191 | +226 | 2.00×10¹⁶ |

With four different tenths of the k-points left out of the fit, the mean S at 300 K and 10¹⁹ holes per cm³ is +467.1, +467.2, +466.8 and +467.6.

With electrons, which are too heavy for band transport, so that these are formal values, BoltzTraP2's sums give the following, with S in μV/K:

| T (K) | Net doping per cm³ | Fermi level into the band (eV) | S xx | S yy | S zz | Mean S | Mean S in the second model | σ/τ (S/(m s)) |
| --- | --- | --- | --- | --- | --- | --- | --- | --- |
| 300 | 10¹⁷ | −0.230 | −838 | −824 | −821 | −821 | −810 | 4.42×10¹³ |
| 300 | 3×10¹⁷ | −0.202 | −743 | −729 | −726 | −726 | −715 | 1.33×10¹⁴ |
| 300 | 10¹⁸ | −0.171 | −639 | −626 | −622 | −623 | −611 | 4.41×10¹⁴ |
| 300 | 3×10¹⁸ | −0.142 | −545 | −531 | −527 | −528 | −516 | 1.32×10¹⁵ |
| 300 | 10¹⁹ | −0.111 | −440 | −427 | −423 | −424 | −412 | 4.38×10¹⁵ |
| 300 | 3×10¹⁹ | −0.082 | −345 | −331 | −328 | −328 | −317 | 1.29×10¹⁶ |
| 300 | 10²⁰ | −0.050 | −237 | −224 | −220 | −220 | −210 | 4.06×10¹⁶ |
| 300 | 3×10²⁰ | −0.017 | −130 | −117 | −113 | −114 | −104 | 1.02×10¹⁷ |
| 300 | 10²¹ | +0.035 | +41 | +53 | +57 | +56 | +57 | 1.38×10¹⁷ |
| 600 | 10¹⁷ | −0.410 | −112 | −34 | −629 | −544 | −598 | 9.07×10¹³ |
| 600 | 3×10¹⁷ | −0.395 | −214 | −147 | −628 | −588 | −620 | 1.15×10¹⁴ |
| 600 | 10¹⁸ | −0.356 | −440 | −407 | −600 | −598 | −603 | 2.33×10¹⁴ |
| 600 | 3×10¹⁸ | −0.303 | −511 | −500 | −530 | −531 | −528 | 6.35×10¹⁴ |
| 600 | 10¹⁹ | −0.241 | −436 | −429 | −430 | −430 | −427 | 2.08×10¹⁵ |
| 600 | 3×10¹⁹ | −0.184 | −343 | −336 | −334 | −335 | −332 | 6.14×10¹⁵ |
| 600 | 10²⁰ | −0.119 | −235 | −229 | −227 | −227 | −224 | 1.94×10¹⁶ |
| 600 | 3×10²⁰ | −0.055 | −128 | −122 | −120 | −120 | −118 | 4.96×10¹⁶ |
| 600 | 10²¹ | +0.048 | +43 | +49 | +51 | +51 | +45 | 7.15×10¹⁶ |
| 900 | 10¹⁷ | −0.402 | +48 | +19 | −361 | −306 | −338 | 1.09×10¹⁵ |
| 900 | 3×10¹⁷ | −0.401 | +45 | +16 | −361 | −308 | −340 | 1.10×10¹⁵ |
| 900 | 10¹⁸ | −0.397 | +34 | +6 | −363 | −317 | −347 | 1.14×10¹⁵ |
| 900 | 3×10¹⁸ | −0.386 | +4 | −24 | −367 | −337 | −360 | 1.28×10¹⁵ |
| 900 | 10¹⁹ | −0.349 | −100 | −120 | −362 | −360 | −371 | 1.90×10¹⁵ |
| 900 | 3×10¹⁹ | −0.282 | −241 | −245 | −320 | −324 | −326 | 4.24×10¹⁵ |
| 900 | 10²⁰ | −0.189 | −223 | −220 | −227 | −228 | −228 | 1.28×10¹⁶ |
| 900 | 3×10²⁰ | −0.093 | −126 | −122 | −122 | −122 | −123 | 3.27×10¹⁶ |
| 900 | 10²¹ | +0.061 | +43 | +48 | +49 | +49 | +40 | 4.81×10¹⁶ |

With four different tenths of the k-points left out of the fit, the mean S at 300 K and 10¹⁹ electrons per cm³ is −423.8, −423.8, −423.7 and −423.8.

### Limits

The error bar on a Seebeck coefficient from the bands alone is its largest change when a tenth of the k-points is left out of the fit. That covers the sampling alone, and not the functional or the model. U − J is 2.7 eV on Co d, as fixed by matching HSE06's moment in this compound. The moments were started opposed, as in the lowest of the calculated orders that fit this cell, and the cell ended with 0.0 μB. That state is kept at every temperature. Any open shell's filling is the one in which the run settled, and wasn't compared with others. No power factor is given. Moments that heat has disordered would scatter the carriers and change their bands, which this calculation leaves out. The holes are so heavy that they may hop, and the Seebeck coefficient of a band then doesn't apply. The electrons are so heavy that they may hop, and the Seebeck coefficient of a band then doesn't apply. The bands are taken as rigid, and as they are at 0 K. Whether the crystal can be doped so far, or survives these temperatures, isn't decided here.
